# Phonon polaritons: Sn2B2OF8, polymorph S4

The nominal charges in Sn2B2OF8 are Sn +2, B +3, O -2 and F -1.

The state of this polymorph that was run is S8.

The modes are from r²SCAN+rVV10, and the response to a field from r²SCAN, in our DFT code.

Light and a polar vibration of the same frequency mix into a phonon polariton. Its wave vector is k = 2πν√ε(ν), where ε(ν) is ε∞ plus each mode's S/(ν₀² − ν²). The strengths S follow from the Born charges and the modes, and are printed in the log of the infrared spectrum.

With ε∞ of 2.730, 2.738 and 2.901 along x, y and z, and without damping, these give the following. A dash marks a negative permittivity, at which no wave travels. Only the diagonal is used, which is approximate in a crystal of this low symmetry.

| cm⁻¹ | ε xx | ε yy | ε zz | k/2π along x, y, z's fields (cm⁻¹) |
| --- | --- | --- | --- | --- |
| 20.4 | 17.80 | 11.02 | 10.72 | 86 68 67 |
| 40.4 | 22.20 | 12.25 | 11.68 | 190 141 138 |
| 60.4 | 20.39 | 19.59 | 13.67 | 273 267 223 |
| 80.4 | -9.28 | 14.40 | 34.88 | – 305 475 |
| 100.4 | 9.71 | 3.20 | -23.51 | 313 180 – |
| 120.4 | 8.68 | 16.18 | 12.52 | 355 484 426 |
| 140.4 | 2.56 | -0.80 | -8.17 | 225 – – |
| 160.4 | 12.78 | -2.01 | -0.09 | 573 – – |
| 180.4 | -3.35 | -0.36 | -0.44 | – – – |
| 200.4 | 2.47 | -2.50 | 1.29 | 315 – 228 |
| 220.4 | 31.69 | 0.49 | 2.51 | 1241 154 349 |
| 240.4 | 13.77 | 2.81 | 3.43 | 892 403 445 |
| 260.4 | -2.85 | 2.11 | 3.97 | – 379 519 |
| 280.4 | -0.19 | 3.34 | 4.86 | – 512 618 |
| 300.4 | -0.17 | 3.28 | 6.40 | – 544 760 |
| 320.4 | 0.61 | 2.22 | 5.78 | 251 477 770 |
| 340.4 | 3.71 | 6.07 | 9.38 | 655 839 1043 |
| 360.4 | -1.00 | 3.00 | 4.75 | – 624 786 |
| 380.4 | 0.49 | 18.99 | 2.94 | 267 1658 652 |
| 400.4 | 1.27 | 1.20 | 0.74 | 451 438 346 |
| 420.4 | 1.66 | 1.66 | 1.24 | 542 542 469 |
| 440.4 | 1.94 | 2.27 | 2.27 | 614 663 663 |
| 460.4 | 2.16 | 2.02 | 1.89 | 676 655 632 |
| 480.4 | -0.42 | -4.77 | -5.69 | – – – |
| 500.4 | 2.35 | 2.45 | 2.42 | 767 784 779 |
| 520.4 | 2.54 | 2.70 | 2.78 | 829 856 867 |
| 540.4 | 2.82 | 2.98 | 3.12 | 907 933 954 |
| 560.4 | 2.93 | 3.32 | 3.28 | 960 1021 1015 |
| 580.4 | 2.14 | 2.97 | 2.35 | 849 1001 890 |
| 600.4 | 2.69 | 2.61 | 3.14 | 984 970 1064 |
| 620.4 | 2.88 | 2.84 | 3.35 | 1054 1046 1135 |
| 640.4 | 2.95 | 2.97 | 3.50 | 1099 1104 1198 |
| 660.4 | 3.07 | 3.08 | 3.66 | 1156 1160 1263 |
| 680.4 | 3.18 | 3.19 | 3.84 | 1213 1216 1333 |
| 700.4 | 3.30 | 3.32 | 4.05 | 1272 1276 1410 |
| 720.4 | 3.44 | 3.54 | 4.35 | 1336 1356 1503 |
| 740.4 | 3.52 | 1.88 | 4.44 | 1389 1016 1560 |
| 760.4 | 3.78 | 3.34 | 5.41 | 1479 1389 1768 |
| 780.4 | 4.18 | 3.68 | 7.49 | 1595 1497 2135 |
| 800.4 | -271.90 | -226.02 | -2570.17 | – – – |
| 820.4 | 1.51 | 3.17 | -1.22 | 1007 1461 – |
| 840.4 | 4.10 | 3.49 | 1.82 | 1701 1570 1134 |
| 860.4 | 4.76 | 3.68 | 2.66 | 1878 1651 1403 |
| 880.4 | 5.77 | 3.87 | 3.19 | 2116 1733 1573 |
| 900.4 | 8.30 | 4.13 | 3.69 | 2594 1831 1731 |
| 920.4 | -148.02 | -0.24 | -2.90 | – – – |
| 940.4 | -3.05 | 4.08 | 4.38 | – 1899 1968 |
| 960.4 | 2.62 | 4.64 | 5.49 | 1553 2069 2251 |
| 980.4 | 15.75 | 5.28 | 11.94 | 3891 2253 3388 |
| 1000.4 | -2.76 | 5.87 | 3.62 | – 2424 1904 |
| 1020.4 | 0.81 | 8.32 | 7.72 | 918 2943 2835 |
| 1040.4 | 2.62 | 7.30 | 2.34 | 1682 2811 1591 |
| 1060.4 | -1.33 | 3.91 | -11.70 | – 2096 – |
| 1080.4 | 1.32 | 12.92 | -0.30 | 1240 3884 – |
| 1100.4 | 0.86 | 30.99 | 6.14 | 1020 6126 2727 |
| 1120.4 | 1.15 | -11.75 | -2.50 | 1201 – – |
| 1140.4 | 8.73 | 86.39 | 11.95 | 3370 10600 3942 |
| 1160.4 | 1.50 | -1.58 | 0.45 | 1421 – 782 |
| 1180.4 | 1.63 | -0.45 | 0.90 | 1508 – 1117 |
| 1200.4 | 1.73 | 0.20 | 1.19 | 1581 532 1307 |
| 1220.4 | 1.82 | 0.62 | 1.40 | 1645 960 1442 |
| 1240.4 | 1.89 | 0.92 | 1.56 | 1704 1189 1548 |
| 1260.4 | 1.95 | 1.14 | 1.69 | 1759 1348 1637 |
| 1280.4 | 2.00 | 1.32 | 1.79 | 1811 1471 1714 |
| 1300.4 | 2.05 | 1.46 | 1.88 | 1860 1571 1784 |
| 1320.4 | 2.09 | 1.58 | 1.96 | 1907 1658 1847 |
| 1340.4 | 2.12 | 1.67 | 2.02 | 1953 1734 1906 |
| 1360.4 | 2.16 | 1.76 | 2.08 | 1997 1803 1962 |
| 1380.4 | 2.18 | 1.83 | 2.13 | 2040 1866 2014 |
| 1400.4 | 2.21 | 1.89 | 2.17 | 2083 1925 2065 |
| 1420.4 | 2.24 | 1.94 | 2.21 | 2124 1980 2114 |
| 1440.4 | 2.26 | 1.99 | 2.25 | 2165 2033 2161 |
| 1460.4 | 2.28 | 2.03 | 2.28 | 2205 2083 2207 |
| 1480.4 | 2.30 | 2.07 | 2.31 | 2244 2132 2251 |
| 1500.4 | 2.32 | 2.11 | 2.34 | 2283 2178 2295 |

Where some of the whole tensor's principal values are negative and others positive the crystal is hyperbolic, and guides light on cones. These are the ranges over which the number of negative values stays the same, leaving out those narrower than 3 cm⁻¹:

| From (cm⁻¹) | To (cm⁻¹) | Signs |
| --- | --- | --- |
| 66 | 70 | one principal value negative |
| 75 | 81 | one principal value negative |
| 85 | 90 | one principal value negative |
| 98 | 101 | one principal value negative |
| 102 | 105 | two negative |
| 106 | 109 | one principal value negative |
| 111 | 114 | one principal value negative |
| 116 | 119 | one principal value negative |
| 120 | 124 | one principal value negative |
| 124 | 128 | one principal value negative |
| 128 | 131 | two negative |
| 131 | 135 | one principal value negative |
| 138 | 142 | one principal value negative |
| 143 | 147 | one principal value negative |
| 149 | 169 | one principal value negative |
| 172 | 178 | one principal value negative |
| 178 | 181 | two negative |
| 181 | 184 | one principal value negative |
| 189 | 199 | two negative |
| 199 | 203 | one principal value negative |
| 203 | 207 | two negative |
| 207 | 211 | one principal value negative |
| 212 | 216 | two negative |
| 216 | 221 | one principal value negative |
| 222 | 236 | two negative |
| 236 | 240 | one principal value negative |
| 242 | 249 | one principal value negative |
| 249 | 256 | two negative |
| 257 | 283 | one principal value negative |
| 306 | 309 | one principal value negative |
| 329 | 333 | one principal value negative |
| 347 | 353 | one principal value negative |
| 354 | 357 | two negative |
| 357 | 367 | one principal value negative |
| 370 | 380 | one principal value negative |
| 381 | 384 | one principal value negative |
| 384 | 404 | one principal value negative |
| 412 | 418 | one principal value negative |
| 576 | 581 | one principal value negative |
| 800 | 819 | one principal value negative |
| 820 | 827 | one principal value negative |
| 920 | 925 | one principal value negative |
| 930 | 949 | one principal value negative |
| 985 | 1027 | one principal value negative |
| 1033 | 1037 | one principal value negative |
| 1039 | 1042 | one principal value negative |
| 1046 | 1052 | two negative |
| 1055 | 1058 | two negative |
| 1058 | 1081 | one principal value negative |
| 1084 | 1107 | one principal value negative |
| 1107 | 1120 | two negative |
| 1120 | 1139 | one principal value negative |
| 1140 | 1203 | one principal value negative |

A flat face binds a surface polariton near where ε rises through −1, and a small sphere resonates where it rises through −2. Taking each axis as if it were isotropic, and leaving out crossings that lie within 1 cm⁻¹ of a mode with strength along that axis:

| Axis | ε = −1 (cm⁻¹) | ε = −2 (cm⁻¹) |
| --- | --- | --- |
| x | 60, 68, 88, 92, 100, 105, 113, 140, 150, 176, 181, 199, 207, 216, 235, 247, 272, 308, 348, 360, 372, 577, 802, 925, 945, 1008, 1035, 1051, 1062 | 60, 67, 88, 92, 100, 104, 112, 139, 150, 176, 181, 198, 206, 216, 234, 247, 265, 307, 348, 358, 371, 802, 925, 942, 1003, 1034, 1050, 1058 |
| y | 68, 72, 100, 117, 133, 140, 144, 162, 175, 180, 207, 213, 251, 297, 307, 330, 349, 356, 379, 382, 578, 802, 1034, 1039, 1050, 1139, 1169 | 68, 72, 100, 117, 132, 140, 144, 160, 175, 180, 202, 204, 307, 330, 349, 355, 377, 577, 802, 1034, 1038, 1049, 1138, 1156 |
| z | 112, 126, 134, 145, 158, 179, 191, 331, 350, 356, 388, 413, 455, 816, 821, 1040, 1045, 1048, 1078, 1130 | 112, 126, 134, 142, 145, 156, 176, 190, 331, 350, 355, 814, 989, 1040, 1045, 1048, 1074, 1123 |

With a break of under 0.5 cm⁻¹ taken as none, the widest band in which ε is under −1 is 249.4–272.2 cm⁻¹ along x, 1106.7–1139.1 cm⁻¹ along y and 1054.5–1077.9 cm⁻¹ along z. Such a band can end within 1 cm⁻¹ of a mode, and so at a crossing that the table leaves out.

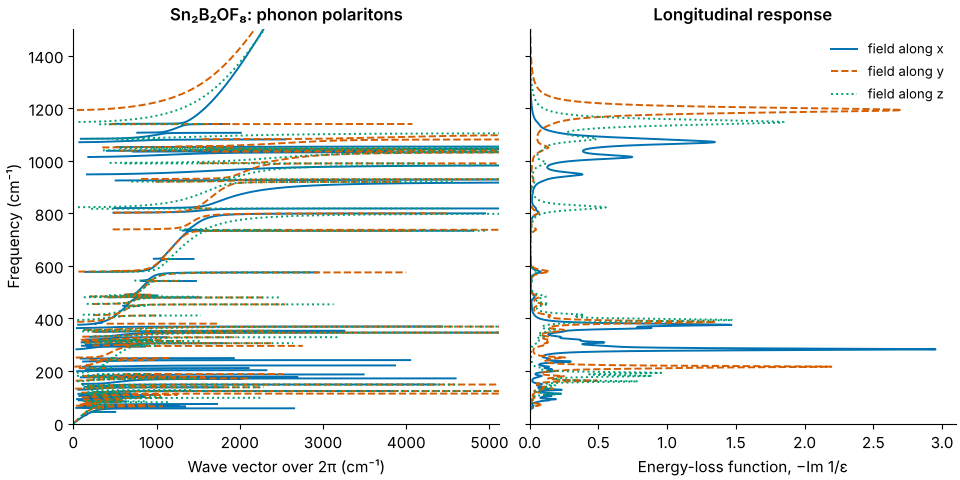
Left: the dispersion of light in polymorph S4 of Sn2B2OF8, without damping, for a field along each Cartesian axis. No wave travels where a curve is missing. Right: the energy-loss function with the assumed widths, which peaks at the longitudinal frequencies.

The widest ranges over which it is hyperbolic without a break, on a grid with steps of 0.25 cm⁻¹, are 1044–1139, 1140–1203 and 187–240 cm⁻¹.
